# Infrared spectrum and reflectivity: Ba4SnW3O14, polymorph S1

The nominal charges in Ba4SnW3O14 are Ba +2, Sn +2, W +6 and O -2.

## The lines

A vibration absorbs infrared light if it moves charge. Its dipole p is the sum over the atoms of the Born charge times the mass-weighted eigenvector over the root of the mass. The modes are from r²SCAN+rVV10 and the Born charges from r²SCAN, both in our DFT code. A line's strength, averaged over directions, is 974.88 |p|² in km/mol of cells, with p in e/√amu. For the strongest, at 656 cm⁻¹ (A′), that is 974.88 × 2.96835 = 2893.8 km/mol, and the cell holds one formula unit.

| cm⁻¹ | µm | Symmetry | Strength (km/mol per formula unit) | Share of all (%) | Share along x, y, z (%) | Kinetic energy and motion |
| --- | --- | --- | --- | --- | --- | --- |
| 51.7 | 193.5 | A″ (∥ b) | 41.2 | 0.2 | 0 100 0 | Ba 50%, W 38% |
| 58.0 | 172.5 | A″ (∥ b) | 64.1 | 0.3 | 0 100 0 | Ba 54%, W 24% |
| 60.9 | 164.3 | A′ (⊥ b) | 29.3 | 0.1 | 77 0 23 | Ba 68%, W 19% |
| 66.5 | 150.4 | A′ (⊥ b) | 7.71 | 0.0 | 59 0 41 | Ba 79% |
| 70.7 | 141.4 | A″ (∥ b) | 50.4 | 0.2 | 0 100 0 | Ba 45%, O 30%, W 20% |
| 78.4 | 127.5 | A′ (⊥ b) | 7.80 | 0.0 | 33 0 67 | Ba 79% |
| 79.8 | 125.2 | A″ (∥ b) | 124 | 0.5 | 0 100 0 | Ba 75%, W 16% |
| 86.1 | 116.2 | A′ (⊥ b) | 33.1 | 0.1 | 90 0 10 | Ba 84% |
| 89.3 | 112.0 | A′ (⊥ b) | 60.7 | 0.3 | 0 0 100 | Ba 80% |
| 103.1 | 97.0 | A″ (∥ b) | 215 | 0.9 | 0 100 0 | O 43%, Ba 37%, W 19% |
| 103.3 | 96.8 | A′ (⊥ b) | 35.5 | 0.1 | 34 0 66 | Ba 41%, Sn 26%, W 20% |
| 106.2 | 94.2 | A′ (⊥ b) | 361 | 1.5 | 69 0 31 | Ba 50%, W 25%, O 17% |
| 109.1 | 91.7 | A″ (∥ b) | 37.8 | 0.2 | 0 100 0 | O 43%, Ba 40% |
| 121.5 | 82.3 | A″ (∥ b) | 10.9 | 0.0 | 0 100 0 | O 38%, Ba 38%, W 18% |
| 126.2 | 79.3 | A′ (⊥ b) | 174 | 0.7 | 18 0 82 | Ba 46%, W 34% |
| 137.5 | 72.7 | A′ (⊥ b) | 30.6 | 0.1 | 68 0 32 | O 58%, Sn 19%; bends W₃O₁₄ groups |
| 142.0 | 70.4 | A″ (∥ b) | 128 | 0.5 | 0 100 0 | Ba 42%, W 27%, O 24% |
| 147.7 | 67.7 | A′ (⊥ b) | 34.4 | 0.1 | 0 0 100 | W 45%, Ba 23%, Sn 23% |
| 160.0 | 62.5 | A″ (∥ b) | 11.0 | 0.0 | 0 100 0 | O 39%, Ba 36%, W 25% |
| 168.3 | 59.4 | A′ (⊥ b) | 156 | 0.7 | 91 0 9 | O 30%, Sn 28%, W 22% |
| 168.7 | 59.3 | A″ (∥ b) | 1.63 | 0.0 | 0 100 0 | W 33%, O 30%, Sn 21% |
| 177.6 | 56.3 | A′ (⊥ b) | 72.1 | 0.3 | 99 0 1 | W 46%, O 41%; bends W₃O₁₄ groups |
| 179.7 | 55.6 | A″ (∥ b) | 135 | 0.6 | 0 100 0 | O 41%, Sn 24%, W 21% |
| 185.7 | 53.9 | A′ (⊥ b) | 123 | 0.5 | 92 0 8 | O 37%, Sn 24%, W 21% |
| 201.3 | 49.7 | A′ (⊥ b) | 1.24 | 0.0 | 61 0 39 | O 84%; bends W₃O₁₄ groups |
| 209.7 | 47.7 | A″ (∥ b) | 0.490 | 0.0 | 0 100 0 | O 93%; bends W₃O₁₄ groups |
| 220.9 | 45.3 | A′ (⊥ b) | 54.3 | 0.2 | 90 0 10 | O 82%; bends W₃O₁₄ groups |
| 234.4 | 42.7 | A″ (∥ b) | 111 | 0.5 | 0 100 0 | O 77%, W 15%; bends W₃O₁₄ groups |
| 243.1 | 41.1 | A″ (∥ b) | 2538 | 10.6 | 0 100 0 | O 85%; bends W₃O₁₄ groups |
| 259.3 | 38.6 | A″ (∥ b) | 576 | 2.4 | 0 100 0 | O 86%; bends W₃O₁₄ groups |
| 265.5 | 37.7 | A″ (∥ b) | 187 | 0.8 | 0 100 0 | O 95%; bends W₃O₁₄ groups |
| 267.8 | 37.3 | A′ (⊥ b) | 75.4 | 0.3 | 7 0 93 | O 94%; bends W₃O₁₄ groups |
| 285.8 | 35.0 | A′ (⊥ b) | 345 | 1.4 | 36 0 64 | O 92%; bends W₃O₁₄ groups |
| 297.5 | 33.6 | A′ (⊥ b) | 832 | 3.5 | 96 0 4 | O 86%; bends W₃O₁₄ groups |
| 313.1 | 31.9 | A″ (∥ b) | 619 | 2.6 | 0 100 0 | O 92%; bends W₃O₁₄ groups |
| 316.4 | 31.6 | A′ (⊥ b) | 1755 | 7.3 | 81 0 19 | O 83%, W 16%; bends W₃O₁₄ groups |
| 319.8 | 31.3 | A″ (∥ b) | 0.0044 | 0.0 | 0 100 0 | O 90%; bends W₃O₁₄ groups |
| 336.4 | 29.7 | A″ (∥ b) | 20.3 | 0.1 | 0 100 0 | O 95%; bends W₃O₁₄ groups |
| 346.4 | 28.9 | A′ (⊥ b) | 888 | 3.7 | 21 0 79 | O 82%, W 15%; bends W₃O₁₄ groups |
| 353.0 | 28.3 | A′ (⊥ b) | 226 | 0.9 | 10 0 90 | O 87%; bends W₃O₁₄ groups |
| 361.4 | 27.7 | A′ (⊥ b) | 439 | 1.8 | 0 0 100 | O 88%; bends W₃O₁₄ groups |
| 372.8 | 26.8 | A″ (∥ b) | 0.303 | 0.0 | 0 100 0 | O 92%; bends W₃O₁₄ groups |
| 387.3 | 25.8 | A″ (∥ b) | 88.2 | 0.4 | 0 100 0 | O 93%; bends W₃O₁₄ groups |
| 393.1 | 25.4 | A′ (⊥ b) | 104 | 0.4 | 91 0 9 | O 95%; bends W₃O₁₄ groups |
| 409.3 | 24.4 | A′ (⊥ b) | 43.1 | 0.2 | 58 0 42 | O 96%; bends W₃O₁₄ groups |
| 418.8 | 23.9 | A″ (∥ b) | 39.3 | 0.2 | 0 100 0 | O 98%; bends W₃O₁₄ groups |
| 442.3 | 22.6 | A′ (⊥ b) | 8.79 | 0.0 | 100 0 0 | O 98%; bends W₃O₁₄ groups |
| 448.1 | 22.3 | A″ (∥ b) | 201 | 0.8 | 0 100 0 | O 98%; bends W₃O₁₄ groups |
| 474.2 | 21.1 | A′ (⊥ b) | 133 | 0.6 | 0 0 100 | O 97%; bends W₃O₁₄ groups |
| 521.3 | 19.2 | A″ (∥ b) | 1127 | 4.7 | 0 100 0 | O 97%; stretches W–O out of phase |
| 526.6 | 19.0 | A′ (⊥ b) | 1434 | 6.0 | 79 0 21 | O 98%; stretches W–O out of phase |
| 603.4 | 16.6 | A′ (⊥ b) | 1707 | 7.1 | 58 0 42 | O 95%; stretches W–O out of phase |
| 638.6 | 15.7 | A″ (∥ b) | 1578 | 6.6 | 0 100 0 | O 96%; stretches W–O out of phase |
| 655.6 | 15.3 | A′ (⊥ b) | 2894 | 12.0 | 1 0 99 | O 95%; stretches W–O |
| 709.5 | 14.1 | A″ (∥ b) | 1635 | 6.8 | 0 100 0 | O 93%; stretches W–O out of phase |
| 717.0 | 13.9 | A′ (⊥ b) | 252 | 1.0 | 22 0 78 | O 95%; stretches W–O out of phase |
| 724.6 | 13.8 | A′ (⊥ b) | 1286 | 5.4 | 100 0 0 | O 94%; stretches W–O out of phase |
| 746.2 | 13.4 | A′ (⊥ b) | 741 | 3.1 | 98 0 2 | O 93%; stretches W–O out of phase |
| 758.6 | 13.2 | A″ (∥ b) | 54.7 | 0.2 | 0 100 0 | O 91%; stretches W–O out of phase |
| 776.9 | 12.9 | A″ (∥ b) | 28.2 | 0.1 | 0 100 0 | O 90%; stretches W–O out of phase |
| 851.6 | 11.7 | A′ (⊥ b) | 37.0 | 0.2 | 0 0 100 | O 97%; stretches W–O |
| 892.1 | 11.2 | A′ (⊥ b) | 16.4 | 0.1 | 4 0 96 | O 99%; stretches W–O |
| 897.6 | 11.1 | A″ (∥ b) | 0.0533 | 0.0 | 0 100 0 | O 98%; stretches W–O |

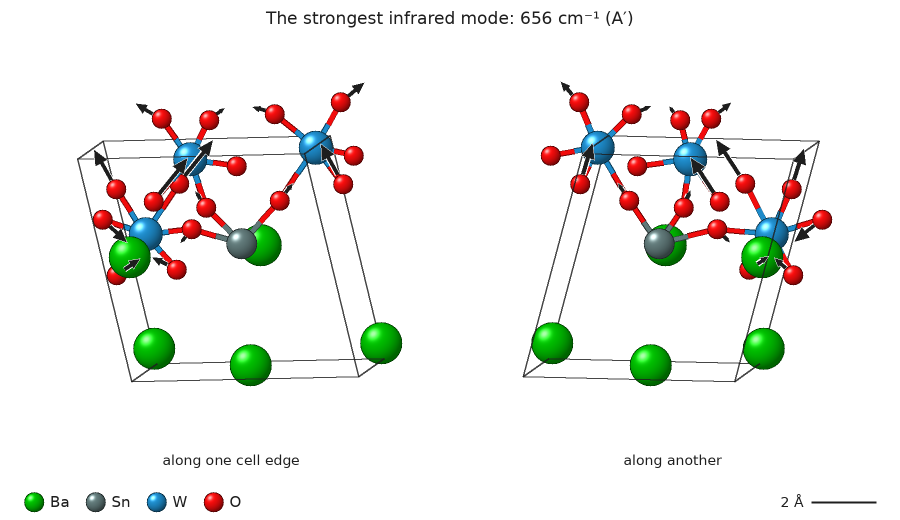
The strongest infrared mode of polymorph S1 of Ba4SnW3O14, at 656 cm⁻¹ (A′). Its kinetic energy and motion: O 95%; stretches W–O. The arrows give the atoms' displacements, much enlarged and seen along two edges of the cell. Those under 15% of the largest are left out.

## The spectrum

A line's oscillator tensor is S(αβ) = 4π(e²/4πε₀) p(α) p(β)/V, with e²/4πε₀ = 14.400 eV Å and V = 334.65 Å³, times 521.47² to put it in cm⁻². With ε∞, from the permittivity's run, in the last row:

| cm⁻¹ | S xx | yy | zz | yz | xz | xy |
| --- | --- | --- | --- | --- | --- | --- |
| 51.7 | 0 | 6210 | 0 | 0 | 0 | 0 |
| 58.0 | 0 | 9664 | 0 | 0 | 0 | 0 |
| 60.9 | 3413 | 0 | 1000 | 0 | 1848 | 0 |
| 66.5 | 688 | 0 | 475 | 0 | 571 | 0 |
| 70.7 | 0 | 7606 | 0 | 0 | 0 | 0 |
| 78.4 | 394 | 0 | 783 | 0 | -555 | 0 |
| 79.8 | 0 | 18708 | 0 | 0 | 0 | 0 |
| 86.1 | 4493 | 0 | 496 | 0 | 1494 | 0 |
| 89.3 | 8 | 0 | 9148 | 0 | -277 | 0 |
| 103.1 | 0 | 32498 | 0 | 0 | 0 | 0 |
| 103.3 | 1826 | 0 | 3526 | 0 | 2538 | 0 |
| 106.2 | 37715 | 0 | 16714 | 0 | -25107 | 0 |
| 109.1 | 0 | 5695 | 0 | 0 | 0 | 0 |
| 121.5 | 0 | 1645 | 0 | 0 | 0 | 0 |
| 126.2 | 4612 | 0 | 21685 | 0 | 10000 | 0 |
| 137.5 | 3122 | 0 | 1496 | 0 | 2161 | 0 |
| 142.0 | 0 | 19231 | 0 | 0 | 0 | 0 |
| 147.7 | 8 | 0 | 5185 | 0 | -198 | 0 |
| 160.0 | 0 | 1663 | 0 | 0 | 0 | 0 |
| 168.3 | 21493 | 0 | 2093 | 0 | 6707 | 0 |
| 168.7 | 0 | 246 | 0 | 0 | 0 | 0 |
| 177.6 | 10710 | 0 | 159 | 0 | 1306 | 0 |
| 179.7 | 0 | 20424 | 0 | 0 | 0 | 0 |
| 185.7 | 17069 | 0 | 1477 | 0 | -5021 | 0 |
| 201.3 | 113 | 0 | 74 | 0 | -91 | 0 |
| 209.7 | 0 | 74 | 0 | 0 | 0 | 0 |
| 220.9 | 7366 | 0 | 829 | 0 | -2471 | 0 |
| 234.4 | 0 | 16815 | 0 | 0 | 0 | 0 |
| 243.1 | 0 | 382720 | 0 | 0 | 0 | 0 |
| 259.3 | 0 | 86887 | 0 | 0 | 0 | 0 |
| 265.5 | 0 | 28144 | 0 | 0 | 0 | 0 |
| 267.8 | 756 | 0 | 10610 | 0 | -2832 | 0 |
| 285.8 | 18654 | 0 | 33314 | 0 | 24928 | 0 |
| 297.5 | 120130 | 0 | 5409 | 0 | 25491 | 0 |
| 313.1 | 0 | 93433 | 0 | 0 | 0 | 0 |
| 316.4 | 215346 | 0 | 49400 | 0 | -103141 | 0 |
| 319.8 | 0 | 1 | 0 | 0 | 0 | 0 |
| 336.4 | 0 | 3067 | 0 | 0 | 0 | 0 |
| 346.4 | 28016 | 0 | 105843 | 0 | 54455 | 0 |
| 353.0 | 3359 | 0 | 30660 | 0 | -10149 | 0 |
| 361.4 | 31 | 0 | 66143 | 0 | 1428 | 0 |
| 372.8 | 0 | 46 | 0 | 0 | 0 | 0 |
| 387.3 | 0 | 13299 | 0 | 0 | 0 | 0 |
| 393.1 | 14297 | 0 | 1426 | 0 | 4515 | 0 |
| 409.3 | 3751 | 0 | 2755 | 0 | -3215 | 0 |
| 418.8 | 0 | 5921 | 0 | 0 | 0 | 0 |
| 442.3 | 1326 | 0 | 0 | 0 | 7 | 0 |
| 448.1 | 0 | 30263 | 0 | 0 | 0 | 0 |
| 474.2 | 32 | 0 | 20009 | 0 | 803 | 0 |
| 521.3 | 0 | 169937 | 0 | 0 | 0 | 0 |
| 526.6 | 170155 | 0 | 46076 | 0 | 88544 | 0 |
| 603.4 | 149874 | 0 | 107575 | 0 | -126975 | 0 |
| 638.6 | 0 | 237972 | 0 | 0 | 0 | 0 |
| 655.6 | 5776 | 0 | 430680 | 0 | 49875 | 0 |
| 709.5 | 0 | 246665 | 0 | 0 | 0 | 0 |
| 717.0 | 8300 | 0 | 29633 | 0 | -15683 | 0 |
| 724.6 | 193479 | 0 | 498 | 0 | -9811 | 0 |
| 746.2 | 109927 | 0 | 1840 | 0 | -14223 | 0 |
| 758.6 | 0 | 8256 | 0 | 0 | 0 | 0 |
| 776.9 | 0 | 4246 | 0 | 0 | 0 | 0 |
| 851.6 | 8 | 0 | 5569 | 0 | 213 | 0 |
| 892.1 | 102 | 0 | 2366 | 0 | -492 | 0 |
| 897.6 | 0 | 8 | 0 | 0 | 0 | 0 |
| ε∞ | 4.441 | 4.736 | 4.228 | 0.000 | -0.062 | 0.000 |

Each line is a damped oscillator, which adds S/(ω₀² − ω² − iγω) to ε∞. A harmonic calculation gives no γ, so for drawing and tabulating the curves it is set to 3 cm⁻¹ plus 2% of ω₀, which is a setting and not a result. The peaks' heights rest on that, and their areas don't. With the complex index N = √ε, the reflectivity at normal incidence is |(N − 1)/(N + 1)|² and the absorption coefficient is 4πω Im N, with ω in cm⁻¹. Where a line is strong enough for its longitudinal frequency to lie well above it compared with the damping, the real part of the permittivity along its polarisation is negative over much of the range between the two, so light of that polarisation is strongly reflected there (a reststrahlen band), with a peak reflectivity that depends on the assumed damping. The permittivity has off-diagonal entries, which mix the polarisations, so these curves from its diagonal are approximate.

| cm⁻¹ | ε xx (real, imaginary) | ε yy (real, imaginary) | ε zz (real, imaginary) | Reflectivity along x, y, z (%) | Mean absorption (cm⁻¹) |
| --- | --- | --- | --- | --- | --- |
| 10 | 17.74, 0.04 | 31.46, 0.15 | 14.03, 0.03 | 38.0 48.6 33.5 | 0.930 |
| 20 | 18.01, 0.09 | 32.49, 0.34 | 14.21, 0.07 | 38.3 49.2 33.7 | 4.15 |
| 30 | 18.51, 0.17 | 34.70, 0.70 | 14.55, 0.11 | 38.8 50.4 34.2 | 11.7 |
| 40 | 19.42, 0.30 | 39.74, 1.80 | 15.13, 0.19 | 39.7 52.8 34.9 | 33.7 |
| 50 | 21.38, 0.76 | 56.80, 21.20 | 16.20, 0.39 | 41.5 60.2 36.2 | 317 |
| 60 | 24.98, 12.10 | 10.51, 23.93 | 18.16, 3.89 | 47.4 52.0 39.1 | 1113 |
| 70 | 17.70, 2.07 | 36.18, 27.01 | 16.78, 1.43 | 38.1 56.7 37.0 | 744 |
| 80 | 23.39, 3.23 | 15.10, 53.42 | 20.31, 3.58 | 43.5 65.3 41.0 | 1751 |
| 90 | 20.31, 5.00 | 18.50, 5.69 | 11.56, 21.02 | 41.4 40.1 49.5 | 1394 |
| 100 | 39.23, 12.19 | 46.54, 27.14 | 23.17, 8.55 | 53.7 58.9 44.8 | 1571 |
| 110 | -18.41, 22.07 | -5.97, 17.22 | -2.98, 11.49 | 73.5 59.0 50.6 | 5095 |
| 120 | 4.28, 3.87 | 9.67, 4.82 | 14.60, 6.70 | 20.3 29.7 37.1 | 1242 |
| 130 | 5.53, 3.93 | 16.42, 2.80 | -7.94, 11.54 | 22.1 36.9 62.3 | 2423 |
| 140 | 7.60, 3.44 | 25.88, 17.18 | 1.85, 3.39 | 24.7 50.1 18.0 | 1890 |
| 150 | 12.46, 1.51 | 11.16, 3.84 | 1.00, 4.47 | 31.4 30.8 25.1 | 1331 |
| 160 | 18.55, 3.55 | 17.80, 3.57 | 4.75, 1.03 | 39.4 38.6 14.4 | 713 |
| 170 | 7.38, 17.95 | 23.28, 3.29 | 5.15, 2.00 | 47.2 43.4 17.1 | 2297 |
| 180 | 7.10, 11.19 | 19.94, 18.39 | 6.74, 0.84 | 38.2 48.7 19.9 | 2873 |
| 190 | -0.24, 6.51 | 20.42, 3.19 | 6.74, 0.77 | 35.9 41.0 19.9 | 1859 |
| 200 | 6.23, 1.63 | 27.54, 2.66 | 7.90, 0.40 | 19.3 46.4 22.6 | 544 |
| 210 | 9.65, 1.30 | 35.43, 3.79 | 8.76, 0.36 | 26.6 50.9 24.5 | 518 |
| 220 | 11.27, 4.94 | 48.00, 7.09 | 9.50, 0.80 | 31.9 56.2 26.1 | 1252 |
| 230 | 10.39, 1.33 | 74.76, 21.78 | 10.02, 0.44 | 28.0 63.7 27.1 | 1467 |
| 240 | 12.89, 0.97 | 112.13, 128.32 | 11.07, 0.50 | 31.9 75.6 29.0 | 5637 |
| 250 | 15.25, 1.11 | -60.66, 57.64 | 12.42, 0.75 | 35.2 85.2 31.2 | 9157 |
| 260 | 18.18, 1.60 | -36.83, 55.09 | 14.67, 1.81 | 38.6 79.5 34.6 | 8280 |
| 270 | 22.15, 2.85 | -38.63, 15.70 | 12.86, 5.12 | 42.4 89.0 34.0 | 8302 |
| 280 | 29.87, 6.85 | -20.80, 5.52 | 17.61, 6.06 | 48.4 89.9 39.5 | 6960 |
| 290 | 35.28, 18.12 | -10.53, 3.85 | 7.02, 8.56 | 53.7 82.5 33.5 | 7532 |
| 300 | 4.94, 40.64 | -1.50, 5.29 | 11.00, 4.63 | 62.8 39.4 31.3 | 8541 |
| 310 | 26.65, 30.86 | 6.58, 23.76 | 17.78, 7.40 | 56.5 52.9 40.4 | 8470 |
| 320 | -36.62, 48.08 | -20.45, 10.85 | 5.02, 12.41 | 79.8 82.4 40.7 | 18338 |
| 330 | -19.98, 9.44 | -11.63, 3.30 | 12.75, 5.46 | 83.6 86.3 34.2 | 12135 |
| 340 | -7.90, 6.60 | -8.13, 2.14 | 23.85, 14.54 | 67.5 85.4 48.0 | 10426 |
| 350 | -10.48, 7.90 | -5.22, 1.16 | -0.98, 30.02 | 72.0 85.2 60.6 | 14179 |
| 360 | -6.90, 2.54 | -3.04, 0.91 | -5.45, 23.53 | 79.5 78.0 60.9 | 12482 |
| 370 | -3.44, 1.44 | -1.18, 0.93 | -11.74, 6.93 | 72.2 51.5 76.5 | 10247 |
| 380 | -0.89, 1.36 | 0.72, 1.69 | -5.40, 2.48 | 36.8 11.3 73.9 | 6768 |
| 390 | 0.90, 3.25 | -0.94, 3.08 | -2.09, 1.59 | 19.8 32.8 55.5 | 6681 |
| 400 | -0.84, 2.01 | 0.30, 1.06 | -0.31, 1.14 | 32.1 11.3 24.7 | 4568 |
| 410 | 0.29, 1.57 | 1.92, 1.03 | 0.79, 1.25 | 14.4 5.2 7.6 | 3017 |
| 420 | 1.24, 0.73 | 2.32, 1.87 | 1.72, 0.66 | 2.6 10.0 3.1 | 1998 |
| 430 | 2.31, 0.56 | 3.42, 1.22 | 2.71, 0.51 | 4.9 10.4 6.4 | 1192 |
| 440 | 3.16, 0.68 | 5.39, 2.50 | 3.58, 0.48 | 8.4 18.6 9.7 | 1553 |
| 450 | 3.74, 0.54 | 1.87, 5.58 | 4.43, 0.55 | 10.4 27.2 12.9 | 3182 |
| 460 | 4.57, 0.51 | 2.13, 1.65 | 5.44, 0.89 | 13.3 8.6 16.4 | 1617 |
| 470 | 5.44, 0.57 | 3.89, 1.01 | 6.30, 2.70 | 16.1 11.6 21.0 | 1779 |
| 480 | 6.42, 0.72 | 5.43, 1.02 | 3.63, 2.17 | 19.0 16.5 13.8 | 1824 |
| 490 | 7.68, 1.01 | 7.18, 1.39 | 4.81, 0.92 | 22.3 21.4 14.5 | 1328 |
| 500 | 9.48, 1.67 | 9.69, 2.49 | 5.98, 0.84 | 26.4 27.4 17.9 | 1755 |
| 510 | 12.49, 3.64 | 13.87, 6.66 | 7.30, 1.30 | 32.5 36.4 21.6 | 3461 |
| 520 | 16.46, 12.50 | 7.89, 23.77 | 8.82, 3.69 | 43.1 52.5 27.1 | 10865 |
| 530 | -4.66, 19.33 | -7.68, 9.23 | 3.55, 5.55 | 58.2 63.1 25.5 | 17481 |
| 540 | -4.21, 5.19 | -3.22, 3.04 | 4.13, 1.76 | 55.1 55.5 13.9 | 10662 |
| 550 | -0.43, 2.28 | -0.43, 1.58 | 5.68, 1.04 | 26.1 25.9 17.2 | 5545 |
| 560 | 1.98, 1.54 | 1.36, 1.08 | 6.96, 0.96 | 7.9 4.7 20.6 | 2648 |
| 570 | 3.95, 1.49 | 2.74, 0.90 | 8.30, 1.15 | 12.7 7.3 23.8 | 1996 |
| 580 | 6.07, 2.06 | 3.96, 0.88 | 10.00, 1.73 | 19.5 11.6 27.4 | 2201 |
| 590 | 8.97, 4.39 | 5.20, 0.99 | 12.47, 3.59 | 28.2 15.8 32.4 | 3544 |
| 600 | 8.58, 14.12 | 6.65, 1.30 | 12.84, 10.83 | 42.4 20.0 39.6 | 9174 |
| 610 | -5.23, 9.60 | 8.57, 2.01 | 3.94, 7.98 | 55.9 24.9 32.3 | 12159 |
| 620 | -2.79, 3.14 | 11.50, 3.95 | 7.30, 4.09 | 51.2 31.3 25.2 | 8241 |
| 630 | -0.45, 1.58 | 15.25, 11.21 | 11.69, 4.64 | 26.2 41.4 32.2 | 8040 |
| 640 | 1.11, 1.12 | -0.17, 23.29 | 17.54, 9.19 | 5.3 56.3 41.3 | 13331 |
| 650 | 2.26, 1.17 | -6.45, 8.13 | 20.53, 28.03 | 6.7 60.5 54.5 | 16188 |
| 660 | 2.73, 1.17 | -2.34, 3.50 | -15.33, 31.55 | 8.1 45.8 70.3 | 19838 |
| 670 | 3.66, 0.93 | 0.70, 2.40 | -15.05, 9.94 | 10.7 16.1 77.2 | 14755 |
| 680 | 4.76, 1.03 | 3.32, 2.50 | -9.48, 4.27 | 14.4 14.3 78.8 | 11489 |
| 690 | 6.07, 1.40 | 6.30, 3.93 | -6.05, 2.46 | 18.6 23.3 76.9 | 10233 |
| 700 | 7.87, 2.33 | 9.57, 9.65 | -3.72, 1.90 | 23.8 36.4 68.9 | 11191 |
| 710 | 10.45, 5.09 | -1.32, 20.50 | -2.13, 2.42 | 31.0 55.3 48.1 | 16977 |
| 720 | 10.19, 13.63 | -9.42, 8.35 | -3.02, 2.87 | 41.9 68.7 54.7 | 21295 |
| 730 | -1.87, 13.21 | -6.33, 3.29 | -2.64, 1.33 | 49.9 73.0 66.5 | 21478 |
| 740 | -0.96, 9.46 | -4.05, 1.80 | -1.72, 0.82 | 43.5 72.3 65.2 | 17645 |
| 750 | -5.73, 8.67 | -2.55, 1.37 | -1.14, 0.62 | 57.7 64.8 60.7 | 17578 |
| 760 | -5.20, 3.40 | -1.94, 1.36 | -0.62, 0.43 | 67.1 57.0 54.8 | 14922 |
| 770 | -3.31, 1.64 | -1.41, 0.94 | -0.18, 0.33 | 68.5 56.3 37.8 | 11756 |
| 780 | -2.04, 0.98 | -1.01, 0.76 | 0.18, 0.27 | 66.0 52.4 13.6 | 9148 |
| 790 | -1.17, 0.66 | -0.57, 0.46 | 0.49, 0.23 | 59.8 50.0 3.5 | 6901 |
| 800 | -0.54, 0.48 | -0.13, 0.33 | 0.76, 0.20 | 47.9 33.5 0.8 | 4693 |
| 810 | -0.05, 0.37 | 0.23, 0.26 | 0.99, 0.18 | 26.5 11.4 0.2 | 2707 |
| 820 | 0.33, 0.29 | 0.52, 0.22 | 1.21, 0.17 | 7.4 2.9 0.4 | 1587 |
| 830 | 0.65, 0.24 | 0.78, 0.18 | 1.42, 0.19 | 1.7 0.6 0.9 | 1145 |
| 840 | 0.91, 0.20 | 1.00, 0.16 | 1.62, 0.26 | 0.3 0.2 1.7 | 1005 |
| 850 | 1.14, 0.17 | 1.19, 0.14 | 1.65, 0.43 | 0.3 0.3 2.2 | 1103 |
| 860 | 1.33, 0.15 | 1.37, 0.12 | 1.57, 0.29 | 0.6 0.7 1.6 | 844 |
| 870 | 1.51, 0.13 | 1.52, 0.11 | 1.73, 0.18 | 1.1 1.2 1.9 | 609 |
| 880 | 1.66, 0.12 | 1.67, 0.10 | 1.88, 0.17 | 1.6 1.6 2.5 | 535 |
| 890 | 1.80, 0.11 | 1.80, 0.09 | 1.96, 0.21 | 2.1 2.1 2.9 | 561 |
| 900 | 1.92, 0.10 | 1.91, 0.08 | 1.98, 0.16 | 2.6 2.6 2.9 | 457 |
| 910 | 2.03, 0.08 | 2.02, 0.08 | 2.08, 0.10 | 3.1 3.1 3.3 | 350 |
| 920 | 2.13, 0.08 | 2.13, 0.07 | 2.18, 0.08 | 3.5 3.5 3.7 | 296 |
| 930 | 2.23, 0.07 | 2.22, 0.06 | 2.27, 0.07 | 3.9 3.9 4.1 | 261 |
| 940 | 2.31, 0.06 | 2.31, 0.06 | 2.35, 0.06 | 4.3 4.3 4.4 | 236 |
| 950 | 2.39, 0.06 | 2.39, 0.06 | 2.42, 0.05 | 4.6 4.6 4.7 | 215 |
| 960 | 2.47, 0.05 | 2.47, 0.05 | 2.48, 0.05 | 4.9 4.9 5.0 | 198 |
| 970 | 2.54, 0.05 | 2.54, 0.05 | 2.55, 0.04 | 5.2 5.2 5.3 | 184 |
| 980 | 2.60, 0.05 | 2.61, 0.05 | 2.60, 0.04 | 5.5 5.5 5.5 | 171 |
| 990 | 2.66, 0.04 | 2.67, 0.04 | 2.66, 0.04 | 5.8 5.8 5.7 | 160 |
| 1000 | 2.72, 0.04 | 2.73, 0.04 | 2.71, 0.04 | 6.0 6.1 5.9 | 150 |
| 1010 | 2.77, 0.04 | 2.79, 0.04 | 2.75, 0.03 | 6.2 6.3 6.1 | 141 |
| 1020 | 2.83, 0.04 | 2.85, 0.04 | 2.80, 0.03 | 6.5 6.5 6.3 | 133 |
| 1030 | 2.87, 0.03 | 2.90, 0.03 | 2.84, 0.03 | 6.7 6.8 6.5 | 126 |
| 1040 | 2.92, 0.03 | 2.95, 0.03 | 2.88, 0.03 | 6.8 7.0 6.7 | 120 |

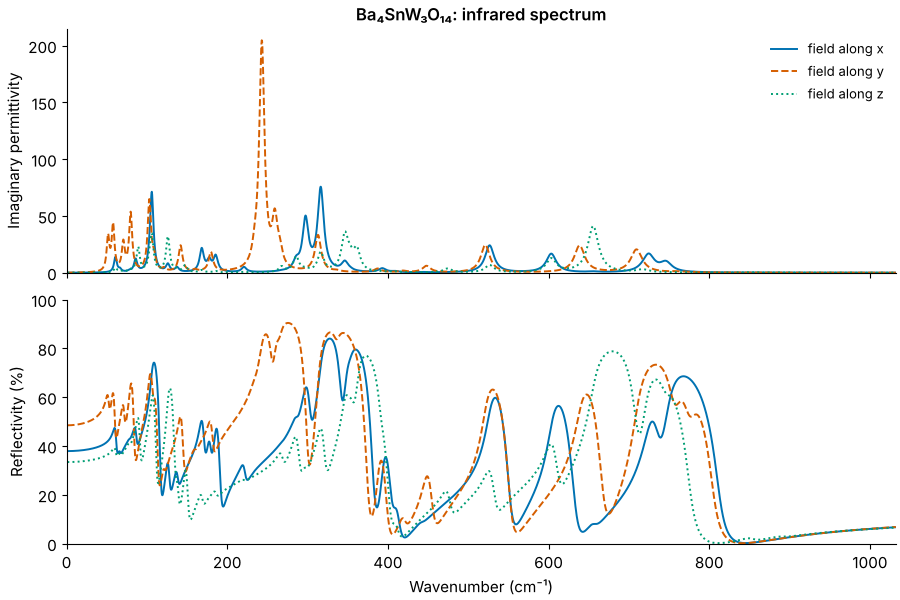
The imaginary permittivity (top) and the reflectivity at normal incidence (bottom) of polymorph S1 of Ba4SnW3O14, for light polarised along each Cartesian axis. Each line has an assumed width of 3 cm⁻¹ plus 2% of its frequency.

Without damping, the widest bands of negative permittivity are 746–812 cm⁻¹ along x; 710–756 cm⁻¹ along y; 656–711 cm⁻¹ along z.

## Error bars

The whole strength is 24019 ± 49 km/mol per formula unit. Worked out again, it changes by 48.0 with the Born charges raised by the program's estimate of their error. With the field's response in HSE06 instead it is 24253 km/mol per formula unit, which the error bar leaves out.

The error bars are numerical, and rounded up. They leave out the functional's own error, which is usually the larger, and all effects of temperature.

## Limits

Widths are assumed. Overtones, combinations, free carriers and the shifts that a powder's grains cause are left out.
